# Absorption with the atoms in motion: Ca3Sc2P4O16, polymorph F1

The nominal charges in Ca3Sc2P4O16 are Ca +2, Sc +3, P +5 and O -2.

## Absorption with the atoms in motion, of Ca3Sc2P4O16 in polymorph F1

Structure: F1-1 (P1), 50 atoms; these results are for that ordering alone

Displacing a supercell's atoms lets light drive transitions that the static crystal forbids, by momentum or by symmetry, and it shifts and smears the allowed ones. So the independent-particle spectrum of the main supercell of 150 atoms, from the calculation of the gap against temperature, is compared at rest and as displaced for 300 K. Each is VASP's, in r²SCAN+rVV10 at the held density, on a 3×2×2 mesh of 6 distinct wave vectors, with Gaussians of 0.1 eV. It is used up to 8.48 eV, within which the empty bands cover every transition. The density comes from one wave vector and the mesh need not have the crystal's symmetry, so directions that should be alike can differ a little.

### At rest

The least gap on the mesh is 5.0190 eV. VASP printed these diagonal components:

```
  frequency dependent IMAGINARY DIELECTRIC FUNCTION (independent particle, no local field effects) density-density
     E(ev)      X         Y         Z
    3.500000    0.000000    0.000000    0.000000
    3.600000    0.000000    0.000000    0.000000
    3.700000    0.000000    0.000000    0.000000
    3.800000    0.000000    0.000000    0.000000
    3.900000    0.000000    0.000000    0.000000
    4.000000    0.000000    0.000000    0.000000
    4.100000    0.000000    0.000000    0.000000
    4.200000    0.000000    0.000000    0.000000
    4.300000    0.000000    0.000000    0.000000
    4.400000    0.000000    0.000000    0.000000
    4.500000    0.000000    0.000000    0.000000
    4.600000    0.000000    0.000000    0.000000
    4.700000    0.000000    0.000000    0.000000
    4.800000    0.000016    0.000010    0.000031
    4.900000    0.000946    0.000724    0.001742
    5.000000    0.009748    0.009156    0.019543
    5.100000    0.033586    0.026739    0.080377
    5.200000    0.071320    0.044368    0.165397
    5.300000    0.105732    0.103380    0.189925
    5.400000    0.207594    0.267691    0.373606
    5.500000    0.405408    0.472667    0.631964
    5.600000    0.734767    0.706154    0.856683
    5.700000    1.091083    0.975318    1.158833
    5.800000    1.455647    1.297222    1.378298
    5.900000    1.899046    1.669655    1.546906
    6.000000    2.141688    1.756948    1.553095
    6.100000    1.894920    1.770886    1.580192
    6.200000    1.557928    1.901304    1.583936
    6.300000    1.296814    1.782644    1.413637
    6.400000    0.964362    1.368001    1.067307
    6.500000    0.678225    1.092680    0.888073
    6.600000    0.475524    0.854097    0.709606
    6.700000    0.342550    0.678164    0.577289
    6.800000    0.319567    0.619940    0.562748
    6.900000    0.441652    0.610405    0.664427
    7.000000    0.651313    0.667610    0.863917
    7.100000    0.851289    0.721110    1.025144
    7.200000    1.103456    0.868555    1.212468
    7.300000    1.292140    1.066636    1.528577
    7.400000    1.449649    1.295335    1.757389
    7.500000    1.635625    1.461826    1.722494
    7.600000    1.774102    1.544236    1.825968
    7.700000    1.931444    1.644556    1.895530
    7.800000    2.255524    1.866391    1.861238
    7.900000    2.262217    1.937939    1.997110
    8.000000    2.176078    2.060334    2.182333
    8.100000    2.233547    2.230388    2.282786
    8.200000    2.395907    2.434290    2.479825
    8.300000    2.417386    2.665615    2.548107
    8.400000    2.436592    2.763971    2.511595
```

### At 300 K, pattern 1, forward

The least gap on the mesh is 4.1399 eV. VASP printed these diagonal components:

```
  frequency dependent IMAGINARY DIELECTRIC FUNCTION (independent particle, no local field effects) density-density
     E(ev)      X         Y         Z
    3.500000    0.000000    0.000000    0.000000
    3.600000    0.000000    0.000000    0.000000
    3.700000    0.000000    0.000000    0.000000
    3.800000    0.000000    0.000000    0.000000
    3.900000    0.000006    0.000001    0.000019
    4.000000    0.000382    0.000072    0.001139
    4.100000    0.004652    0.001595    0.011747
    4.200000    0.015848    0.010022    0.029574
    4.300000    0.022151    0.014850    0.028499
    4.400000    0.030848    0.014801    0.032090
    4.500000    0.048004    0.032801    0.057566
    4.600000    0.056574    0.046818    0.076103
    4.700000    0.068892    0.047733    0.092710
    4.800000    0.102812    0.073378    0.121157
    4.900000    0.169985    0.107100    0.154781
    5.000000    0.309778    0.163612    0.269561
    5.100000    0.443626    0.271019    0.494406
    5.200000    0.498329    0.401962    0.635536
    5.300000    0.637870    0.594779    0.719825
    5.400000    0.864753    0.799629    0.782531
    5.500000    1.067988    1.006559    0.777223
    5.600000    1.288767    1.086018    0.877304
    5.700000    1.332155    0.998423    0.993414
    5.800000    1.349416    1.093259    1.031642
    5.900000    1.381120    1.255343    1.047390
    6.000000    1.364795    1.409297    1.081865
    6.100000    1.296272    1.388378    1.171958
    6.200000    1.090010    1.315811    1.134607
    6.300000    0.877676    1.291780    1.014212
    6.400000    0.788555    1.193423    0.978456
    6.500000    0.786951    1.059996    1.001027
    6.600000    0.759605    0.943591    1.008774
    6.700000    0.799279    0.898514    1.002520
    6.800000    0.978904    0.934195    1.064300
    6.900000    1.094580    0.971557    1.138368
    7.000000    1.205298    1.088172    1.261385
    7.100000    1.366391    1.273004    1.377426
    7.200000    1.531182    1.408678    1.487659
    7.300000    1.526613    1.396337    1.529987
    7.400000    1.575242    1.498737    1.548032
    7.500000    1.731821    1.661783    1.642651
    7.600000    1.806890    1.769956    1.730613
    7.700000    1.845718    1.806625    1.823424
    7.800000    1.966732    1.880816    1.893625
    7.900000    2.049557    2.061837    1.999311
    8.000000    2.061017    2.256832    2.200707
    8.100000    2.099254    2.323093    2.345215
    8.200000    2.166598    2.382430    2.390006
    8.300000    2.278894    2.476303    2.486491
    8.400000    2.386092    2.566033    2.622518
```

### At 300 K, pattern 1, reversed

The least gap on the mesh is 4.5938 eV. VASP printed these diagonal components:

```
  frequency dependent IMAGINARY DIELECTRIC FUNCTION (independent particle, no local field effects) density-density
     E(ev)      X         Y         Z
    3.500000    0.000000    0.000000    0.000000
    3.600000    0.000000    0.000000    0.000000
    3.700000    0.000000    0.000000    0.000000
    3.800000    0.000000    0.000000    0.000000
    3.900000    0.000000    0.000000    0.000000
    4.000000    0.000000    0.000000    0.000000
    4.100000    0.000000    0.000000    0.000000
    4.200000    0.000000    0.000000    0.000000
    4.300000    0.000000    0.000000    0.000000
    4.400000    0.000001    0.000003    0.000006
    4.500000    0.000024    0.000088    0.000182
    4.600000    0.000267    0.000942    0.001598
    4.700000    0.002721    0.005693    0.010660
    4.800000    0.012672    0.015150    0.028711
    4.900000    0.027038    0.026803    0.035532
    5.000000    0.033436    0.050766    0.041188
    5.100000    0.062423    0.127294    0.088954
    5.200000    0.146729    0.242473    0.201995
    5.300000    0.309619    0.412949    0.353640
    5.400000    0.475475    0.635084    0.457541
    5.500000    0.540779    0.810820    0.590681
    5.600000    0.665792    0.962795    0.795697
    5.700000    0.865575    1.059428    1.006000
    5.800000    1.068335    1.154545    1.163587
    5.900000    1.199048    1.206386    1.366135
    6.000000    1.219043    1.272591    1.501042
    6.100000    1.245925    1.349138    1.469227
    6.200000    1.140565    1.333216    1.364163
    6.300000    1.078032    1.275573    1.262865
    6.400000    1.080435    1.225094    1.173549
    6.500000    0.988287    1.099713    1.099757
    6.600000    0.947616    0.969925    1.021826
    6.700000    0.823291    0.923139    0.957491
    6.800000    0.809270    0.888054    0.941757
    6.900000    0.899655    0.876010    1.062426
    7.000000    1.023746    0.942208    1.196645
    7.100000    1.224637    1.017440    1.316193
    7.200000    1.349234    1.123577    1.494272
    7.300000    1.495305    1.308739    1.728958
    7.400000    1.729522    1.455878    1.918449
    7.500000    1.918340    1.579415    2.021100
    7.600000    2.006830    1.744762    2.067535
    7.700000    2.076529    1.895224    2.175053
    7.800000    2.079179    1.984524    2.267523
    7.900000    2.107922    2.100713    2.191705
    8.000000    2.231279    2.202321    2.185835
    8.100000    2.367493    2.317221    2.305802
    8.200000    2.482951    2.425594    2.370542
    8.300000    2.571118    2.524511    2.476213
    8.400000    2.577020    2.607427    2.507638
```

### At 300 K, pattern 2, forward

The least gap on the mesh is 4.4458 eV. VASP printed these diagonal components:

```
  frequency dependent IMAGINARY DIELECTRIC FUNCTION (independent particle, no local field effects) density-density
     E(ev)      X         Y         Z
    3.500000    0.000000    0.000000    0.000000
    3.600000    0.000000    0.000000    0.000000
    3.700000    0.000000    0.000000    0.000000
    3.800000    0.000000    0.000000    0.000000
    3.900000    0.000000    0.000000    0.000000
    4.000000    0.000000    0.000000    0.000000
    4.100000    0.000000    0.000000    0.000000
    4.200000    0.000001    0.000001    0.000002
    4.300000    0.000081    0.000086    0.000133
    4.400000    0.001032    0.001125    0.001993
    4.500000    0.005584    0.004450    0.008838
    4.600000    0.016943    0.010272    0.018759
    4.700000    0.026184    0.015098    0.041137
    4.800000    0.046711    0.027175    0.083553
    4.900000    0.095369    0.074169    0.181185
    5.000000    0.194188    0.175852    0.356912
    5.100000    0.332165    0.250842    0.358212
    5.200000    0.430220    0.293052    0.360877
    5.300000    0.551096    0.432577    0.460556
    5.400000    0.690773    0.622188    0.656708
    5.500000    0.767998    0.694271    0.835281
    5.600000    0.892153    0.829134    1.022609
    5.700000    1.008902    1.107028    1.187388
    5.800000    1.126281    1.264812    1.207455
    5.900000    1.306483    1.284552    1.127180
    6.000000    1.348543    1.446448    1.101206
    6.100000    1.238902    1.475276    1.125300
    6.200000    1.232081    1.317679    1.193054
    6.300000    1.208501    1.224483    1.245430
    6.400000    1.055922    1.141348    1.179281
    6.500000    0.946769    0.994982    1.101157
    6.600000    0.935837    0.915384    1.026664
    6.700000    0.989844    0.873207    1.044241
    6.800000    1.039871    0.891625    1.152266
    6.900000    1.019329    0.969894    1.225787
    7.000000    1.049852    1.072134    1.260550
    7.100000    1.154352    1.158243    1.316035
    7.200000    1.227967    1.226664    1.388409
    7.300000    1.302191    1.351743    1.464245
    7.400000    1.452165    1.487965    1.553118
    7.500000    1.578405    1.566815    1.662246
    7.600000    1.739645    1.702247    1.824677
    7.700000    1.924544    1.950389    1.962451
    7.800000    2.034337    2.131587    2.145682
    7.900000    2.221921    2.190349    2.303476
    8.000000    2.335536    2.265064    2.341674
    8.100000    2.331733    2.353262    2.384712
    8.200000    2.371035    2.412755    2.412519
    8.300000    2.388514    2.492026    2.361227
    8.400000    2.411088    2.563591    2.415754
```

### At 300 K, pattern 2, reversed

The least gap on the mesh is 4.6502 eV. VASP printed these diagonal components:

```
  frequency dependent IMAGINARY DIELECTRIC FUNCTION (independent particle, no local field effects) density-density
     E(ev)      X         Y         Z
    3.500000    0.000000    0.000000    0.000000
    3.600000    0.000000    0.000000    0.000000
    3.700000    0.000000    0.000000    0.000000
    3.800000    0.000000    0.000000    0.000000
    3.900000    0.000000    0.000000    0.000000
    4.000000    0.000000    0.000000    0.000000
    4.100000    0.000000    0.000000    0.000000
    4.200000    0.000000    0.000000    0.000000
    4.300000    0.000000    0.000000    0.000000
    4.400000    0.000001    0.000001    0.000000
    4.500000    0.000095    0.000087    0.000041
    4.600000    0.001451    0.001081    0.000868
    4.700000    0.005712    0.005463    0.006009
    4.800000    0.010993    0.031869    0.026518
    4.900000    0.025552    0.119104    0.077178
    5.000000    0.073835    0.256077    0.135767
    5.100000    0.179919    0.335930    0.227033
    5.200000    0.257982    0.326768    0.299982
    5.300000    0.358372    0.396130    0.404319
    5.400000    0.540057    0.445789    0.553094
    5.500000    0.852540    0.639752    0.781778
    5.600000    1.096382    0.819326    0.874124
    5.700000    1.104540    0.859894    0.922504
    5.800000    1.097847    0.926723    1.023524
    5.900000    1.279229    1.134750    1.154648
    6.000000    1.313263    1.359490    1.291598
    6.100000    1.144011    1.419342    1.248878
    6.200000    1.095408    1.366173    1.152445
    6.300000    1.052544    1.261147    1.182465
    6.400000    0.911527    1.243063    1.242775
    6.500000    0.834201    1.202433    1.187731
    6.600000    0.832473    1.178406    1.038994
    6.700000    0.818512    1.227231    0.945873
    6.800000    0.836682    1.216638    0.921110
    6.900000    0.813584    1.141902    0.974252
    7.000000    0.935299    1.132443    1.134333
    7.100000    1.148808    1.137953    1.276011
    7.200000    1.298540    1.214421    1.468211
    7.300000    1.458719    1.325092    1.615952
    7.400000    1.628228    1.426053    1.714651
    7.500000    1.736574    1.554588    1.817921
    7.600000    1.847062    1.710862    1.933470
    7.700000    1.960777    1.830820    2.084424
    7.800000    2.062140    1.892961    2.197084
    7.900000    2.126178    2.006007    2.239313
    8.000000    2.179847    2.211473    2.317185
    8.100000    2.310755    2.397684    2.386317
    8.200000    2.443714    2.528695    2.337150
    8.300000    2.533056    2.605983    2.381902
    8.400000    2.672106    2.641375    2.530585
```

### The onset and the weight

VASP's data file has the same curves more finely. Averaged over the three directions, over steps of 0.02 eV, and over each pair of arrangements, they are:

```
E (eV), at rest, pattern 1, pattern 2
3.96 0.0000 0.0001 0.0000
3.98 0.0000 0.0001 0.0000
4.00 0.0000 0.0003 0.0000
4.02 0.0000 0.0005 0.0000
4.04 0.0000 0.0008 0.0000
4.06 0.0000 0.0014 0.0000
4.08 0.0000 0.0021 0.0000
4.10 0.0000 0.0030 0.0000
4.12 0.0000 0.0041 0.0000
4.14 0.0000 0.0054 0.0000
4.16 0.0000 0.0067 0.0000
4.18 0.0000 0.0080 0.0000
4.20 0.0000 0.0092 0.0000
4.22 0.0000 0.0102 0.0000
4.24 0.0000 0.0108 0.0000
4.26 0.0000 0.0111 0.0000
4.28 0.0000 0.0111 0.0000
4.30 0.0000 0.0109 0.0001
4.32 0.0000 0.0108 0.0001
4.34 0.0000 0.0108 0.0002
4.36 0.0000 0.0112 0.0003
4.38 0.0000 0.0119 0.0005
4.40 0.0000 0.0130 0.0007
4.42 0.0000 0.0144 0.0010
4.44 0.0000 0.0162 0.0014
4.46 0.0000 0.0182 0.0019
4.48 0.0000 0.0206 0.0025
4.50 0.0000 0.0231 0.0032
4.52 0.0000 0.0255 0.0040
4.54 0.0000 0.0275 0.0049
4.56 0.0000 0.0290 0.0059
4.58 0.0000 0.0299 0.0070
4.60 0.0000 0.0304 0.0082
4.62 0.0000 0.0308 0.0095
4.64 0.0000 0.0316 0.0109
4.66 0.0000 0.0330 0.0125
4.68 0.0000 0.0352 0.0144
4.70 0.0000 0.0381 0.0166
4.72 0.0000 0.0416 0.0194
4.74 0.0000 0.0456 0.0227
4.76 0.0000 0.0498 0.0268
4.78 0.0000 0.0543 0.0318
4.80 0.0000 0.0590 0.0379
4.82 0.0000 0.0639 0.0453
4.84 0.0001 0.0690 0.0544
4.86 0.0003 0.0745 0.0657
4.88 0.0006 0.0804 0.0794
4.90 0.0011 0.0869 0.0956
4.92 0.0021 0.0946 0.1142
4.94 0.0037 0.1037 0.1347
4.96 0.0059 0.1149 0.1562
4.98 0.0089 0.1286 0.1778
5.00 0.0129 0.1449 0.1987
5.02 0.0177 0.1635 0.2183
5.04 0.0235 0.1839 0.2363
5.06 0.0303 0.2053 0.2528
5.08 0.0381 0.2268 0.2675
5.10 0.0470 0.2479 0.2806
5.12 0.0568 0.2685 0.2917
5.14 0.0671 0.2888 0.3012
5.16 0.0771 0.3095 0.3096
5.18 0.0862 0.3312 0.3181
5.20 0.0936 0.3546 0.3283
5.22 0.0995 0.3802 0.3417
5.24 0.1047 0.4082 0.3590
5.26 0.1108 0.4385 0.3807
5.28 0.1198 0.4709 0.4060
5.30 0.1334 0.5048 0.4339
5.32 0.1528 0.5396 0.4632
5.34 0.1783 0.5743 0.4930
5.36 0.2093 0.6079 0.5229
5.38 0.2447 0.6396 0.5534
5.40 0.2831 0.6690 0.5849
5.42 0.3233 0.6963 0.6180
5.44 0.3652 0.7220 0.6528
5.46 0.4088 0.7470 0.6889
5.48 0.4548 0.7724 0.7256
5.50 0.5035 0.7991 0.7619
5.52 0.5545 0.8276 0.7970
5.54 0.6068 0.8575 0.8307
5.56 0.6596 0.8880 0.8628
5.58 0.7125 0.9180 0.8933
5.60 0.7660 0.9459 0.9222
5.62 0.8217 0.9707 0.9492
5.64 0.8808 0.9921 0.9739
5.66 0.9437 1.0104 0.9959
5.68 1.0092 1.0267 1.0150
5.70 1.0749 1.0426 1.0316
5.72 1.1384 1.0594 1.0465
5.74 1.1986 1.0781 1.0607
5.76 1.2567 1.0987 1.0752
5.78 1.3153 1.1208 1.0908
5.80 1.3774 1.1434 1.1079
5.82 1.4443 1.1657 1.1264
5.84 1.5146 1.1869 1.1464
5.86 1.5846 1.2067 1.1679
5.88 1.6493 1.2252 1.1906
5.90 1.7045 1.2425 1.2145
5.92 1.7479 1.2585 1.2387
5.94 1.7796 1.2732 1.2620
5.96 1.8007 1.2864 1.2828
5.98 1.8127 1.2981 1.2992
6.00 1.8168 1.3080 1.3097
6.02 1.8135 1.3160 1.3133
6.04 1.8035 1.3218 1.3102
6.06 1.7880 1.3248 1.3016
6.08 1.7690 1.3244 1.2892
6.10 1.7488 1.3198 1.2753
6.12 1.7297 1.3104 1.2618
6.14 1.7136 1.2960 1.2499
6.16 1.7011 1.2769 1.2402
6.18 1.6910 1.2542 1.2324
6.20 1.6808 1.2297 1.2262
6.22 1.6663 1.2052 1.2209
6.24 1.6432 1.1825 1.2159
6.26 1.6078 1.1629 1.2104
6.28 1.5588 1.1467 1.2038
6.30 1.4971 1.1335 1.1956
6.32 1.4259 1.1222 1.1856
6.34 1.3498 1.1114 1.1737
6.36 1.2734 1.0999 1.1601
6.38 1.2006 1.0872 1.1451
6.40 1.1337 1.0732 1.1289
6.42 1.0735 1.0586 1.1119
6.44 1.0199 1.0443 1.0944
6.46 0.9718 1.0307 1.0769
6.48 0.9278 1.0180 1.0602
6.50 0.8864 1.0060 1.0446
6.52 0.8460 0.9941 1.0305
6.54 0.8054 0.9818 1.0178
6.56 0.7639 0.9689 1.0065
6.58 0.7217 0.9555 0.9965
6.60 0.6799 0.9419 0.9881
6.62 0.6402 0.9290 0.9817
6.64 0.6047 0.9177 0.9780
6.66 0.5747 0.9088 0.9770
6.68 0.5509 0.9031 0.9789
6.70 0.5330 0.9009 0.9832
6.72 0.5201 0.9025 0.9891
6.74 0.5112 0.9075 0.9956
6.76 0.5051 0.9152 1.0015
6.78 0.5016 0.9250 1.0063
6.80 0.5010 0.9361 1.0096
6.82 0.5041 0.9482 1.0116
6.84 0.5121 0.9610 1.0131
6.86 0.5260 0.9749 1.0149
6.88 0.5463 0.9902 1.0184
6.90 0.5724 1.0072 1.0243
6.92 0.6030 1.0262 1.0334
6.94 0.6357 1.0471 1.0457
6.96 0.6683 1.0698 1.0609
6.98 0.6992 1.0941 1.0784
7.00 0.7275 1.1196 1.0975
7.02 0.7536 1.1463 1.1174
7.04 0.7789 1.1741 1.1376
7.06 0.8051 1.2028 1.1578
7.08 0.8339 1.2324 1.1781
7.10 0.8661 1.2625 1.1986
7.12 0.9016 1.2926 1.2193
7.14 0.9398 1.3221 1.2402
7.16 0.9795 1.3500 1.2614
7.18 1.0201 1.3757 1.2827
7.20 1.0616 1.3990 1.3040
7.22 1.1043 1.4200 1.3256
7.24 1.1491 1.4394 1.3477
7.26 1.1962 1.4582 1.3706
7.28 1.2455 1.4774 1.3946
7.30 1.2957 1.4978 1.4197
7.32 1.3451 1.5197 1.4456
7.34 1.3917 1.5431 1.4715
7.36 1.4337 1.5680 1.4968
7.38 1.4700 1.5940 1.5209
7.40 1.5005 1.6210 1.5436
7.42 1.5257 1.6488 1.5652
7.44 1.5473 1.6771 1.5862
7.46 1.5669 1.7054 1.6074
7.48 1.5863 1.7330 1.6294
7.50 1.6067 1.7590 1.6529
7.52 1.6286 1.7828 1.6779
7.54 1.6514 1.8039 1.7046
7.56 1.6740 1.8224 1.7329
7.58 1.6952 1.8389 1.7624
7.60 1.7147 1.8544 1.7931
7.62 1.7327 1.8698 1.8246
7.64 1.7506 1.8858 1.8567
7.66 1.7707 1.9025 1.8890
7.68 1.7949 1.9198 1.9211
7.70 1.8242 1.9371 1.9521
7.72 1.8582 1.9538 1.9815
7.74 1.8950 1.9696 2.0087
7.76 1.9318 1.9845 2.0335
7.78 1.9656 1.9985 2.0561
7.80 1.9940 2.0121 2.0773
7.82 2.0160 2.0255 2.0977
7.84 2.0323 2.0392 2.1182
7.86 2.0445 2.0535 2.1390
7.88 2.0550 2.0688 2.1602
7.90 2.0659 2.0853 2.1812
7.92 2.0782 2.1033 2.2015
7.94 2.0922 2.1230 2.2209
7.96 2.1075 2.1442 2.2394
7.98 2.1234 2.1666 2.2574
8.00 2.1396 2.1897 2.2751
8.02 2.1563 2.2127 2.2929
8.04 2.1745 2.2350 2.3107
8.06 2.1954 2.2560 2.3281
8.08 2.2200 2.2753 2.3449
8.10 2.2492 2.2929 2.3607
8.12 2.2828 2.3089 2.3751
8.14 2.3201 2.3239 2.3880
8.16 2.3595 2.3385 2.3993
8.18 2.3991 2.3536 2.4091
8.20 2.4364 2.3698 2.4176
8.22 2.4692 2.3875 2.4253
8.24 2.4961 2.4068 2.4328
8.26 2.5170 2.4273 2.4409
8.28 2.5323 2.4483 2.4500
8.30 2.5435 2.4688 2.4606
8.32 2.5518 2.4879 2.4729
8.34 2.5580 2.5049 2.4869
8.36 2.5629 2.5196 2.5028
8.38 2.5670 2.5325 2.5202
8.40 2.5708 2.5444 2.5392
8.42 2.5749 2.5563 2.5591
8.44 2.5799 2.5687 2.5796
```

Each is summed from zero, a row standing for 0.01 eV on either side, and the table gives the photon energy by which the area reaches each value. Areas are used since the mesh leaves spikes in the curve itself.

| Area under ε₂ from zero (eV) | Reached at rest by (eV) | At 300 K, pattern 1 (eV) | At 300 K, pattern 2 (eV) | Shift (meV) |
| --- | --- | --- | --- | --- |
| 0.01 | 5.194 | 4.679 | 4.892 | −408 ± 107 |
| 0.03 | 5.353 | 4.971 | 5.022 | −356 ± 26 |
| 0.1 | 5.536 | 5.243 | 5.257 | −286 ± 7 |
| 0.3 | 5.756 | 5.550 | 5.578 | −192 ± 14 |
| 1 | 6.176 | 6.151 | 6.182 | −10 ± 16 |
| 3 | 7.868 | 7.715 | 7.741 | −140 ± 13 |

The area in each window, in eV, shows how the motion changes the absorption there.

| Window (eV) | At rest | At 300 K |
| --- | --- | --- |
| 4.0 to 4.5 | 0.0000 | 0.0024 ± 0.0022 |
| 4.5 to 5.0 | 0.0006 | 0.0272 ± 0.0021 |
| 5.0 to 5.5 | 0.0797 | 0.2173 ± 0.0071 |
| 5.5 to 6.0 | 0.6103 | 0.5379 ± 0.0056 |
| 6.0 to 6.5 | 0.7428 | 0.5967 ± 0.0045 |
| 6.5 to 7.0 | 0.3067 | 0.4948 ± 0.0114 |
| 7.0 to 7.5 | 0.5893 | 0.7030 ± 0.0190 |
| 7.5 to 8.0 | 0.9474 | 0.9917 ± 0.0053 |

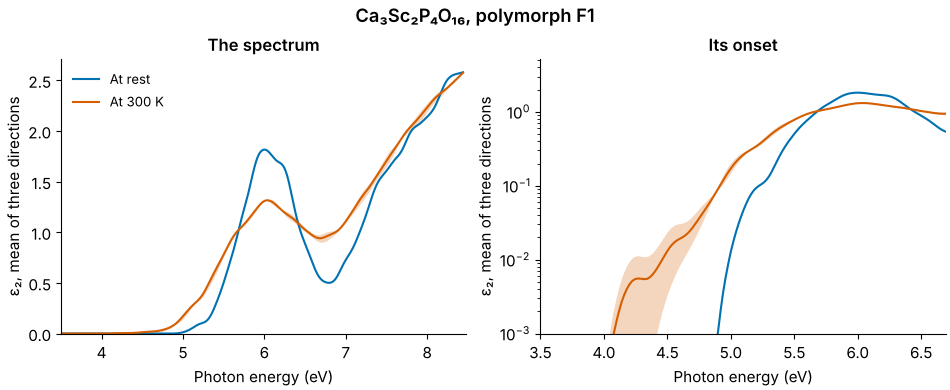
The imaginary part of the permittivity in a supercell of 150 atoms, at rest and displaced as at 300 K, on a linear and a logarithmic scale. The shading spans the two pairs of arrangements. Both curves have the same Gaussian smearing of 0.1 eV.

### Limits

The mesh's least gap at rest is 5.02 eV, against 5.01 eV at the wave vectors where the gap's shift is followed. A mesh this coarse can leave false peaks in either curve, and no finer one was tried.

The smallest areas can follow the smearing's tail and each arrangement's outermost levels, whose least gaps on the mesh are 4.14, 4.59, 4.45 and 4.65 eV. Those depend on the supercell's size, so these shifts aren't the gap's.

Electrons and holes don't interact, the gap is that of r²SCAN+rVV10, and spin–orbit coupling, thermal expansion and polar waves longer than the supercell are left out.

The bars are half the difference between two pairs of arrangements, and at least one in the last digit. They cover sampling alone, and two pairs can agree by chance.

The displacements are those of PET-MAD's harmonic phonons, and DFT's restoring work on them is 1.07 times the harmonic one.

### Wall time and hardware

VASP, r²SCAN+rVV10, self-consistent density and optical spectrum of a supercell of 150 atoms: 96 min of wall time in one run, on 60 virtual x86-64 CPUs of shared hosts, with one rank on each or on every other one
VASP, r²SCAN+rVV10, self-consistent density and optical spectrum of a supercell of 150 atoms: a median of 66 min of wall time each (62 to 80 over 4 runs, to the nearest minute), on 16 virtual x86-64 CPUs of shared hosts
